# Growing a film: the amorphous limit and substrates: Sc2SnI8, polymorph F1

The nominal charges in Sc2SnI8 are Sc +3, Sn +2 and I -1.

Five copies of S1, of 110 atoms each, were melted in the learned potential at 2000 K, which is superheated and no melting point, and held there for 8 ps. Each liquid was relaxed as it stood, and also cooled from 1500 to 400 K at 34.4 K/ps and then relaxed.

To melt it, the crystal was expanded and heated in steps. The slowest element's mean square displacement in each step, as the median of the five, and then in each held liquid over its second half:
```
1200 K  0.66 Å²
1600 K  1.80 Å²
2000 K  4.29 Å²
in the liquids: 6.1 15.0 13.7 8.4 14.3 Å²
```

Energies in meV/atom at 0 K. Strongest Bragg peak (S1 has 0.99; above 0.5 not counted as a glass). Share of the nominal anions bonded to another one.
```
melt  quench   E - E(S1)  V/V(S1)  Bragg peak  paired anions
   1  at once     +122.7     1.10        0.16           0.00
   2  at once     +127.3     1.15        0.18           0.00
   3  at once     +128.1     1.11        0.17           0.00
   4  at once     +143.1     1.11        0.18           0.00
   5  at once     +127.4     1.11        0.13           0.00
   1  cooled      +117.3     1.23        0.16           0.00
   2  cooled      +113.2     1.12        0.17           0.00
   3  cooled      +104.4     1.15        0.17           0.00
   4  cooled       +97.5     1.17        0.22           0.00
   5  cooled      +106.2     1.14        0.16           0.00
at once: 5 glasses, lowest +122.7, mean +129.7, standard deviation 7.8
cooled: 5 glasses, lowest +97.5, mean +107.7, standard deviation 7.7
```

The samples are small and were cooled in picoseconds, so a real amorphous film would lie lower, and the limit is an upper bound. The standard deviation is between melts, and leaves out the error of the potential. Only lattices were compared, with nothing calculated of the interface or of reactions at it. Matches in large cells often arise by chance.

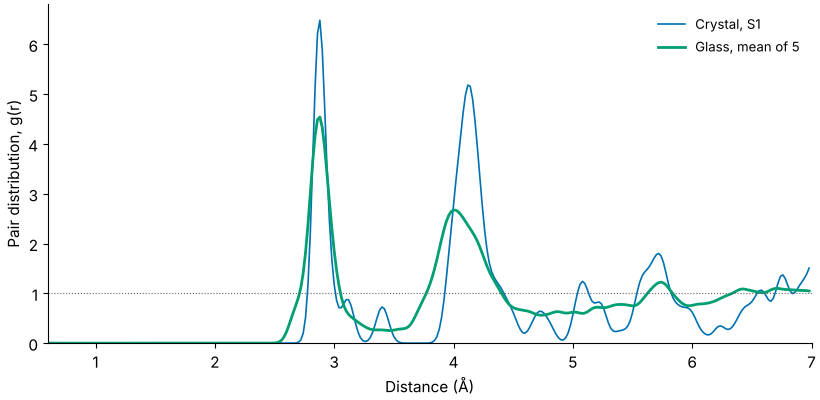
The pair distribution of all atoms in S1 and in the cooled glasses, broadened by 0.05 Å.

Each close polymorph's matches follow. Planes are indexed in the conventional cell on the first line, and a positive strain stretches the film.

```
F1: P-1, a b c 7.393 8.035 16.878, angles 78.2 77.5 62.9, from DFT, at this ordering's positions with shared sites taken as one
substrates that match: 0 of 29
```

```
S19: P-1, a b c 7.392 8.067 14.567, angles 86.3 89.9 89.7, from DFT
substrates that match: 0 of 29
```

```
F2: P-1, a b c 7.373 14.558 17.154, angles 72.8 89.9 80.4, from DFT, at this ordering's positions with shared sites taken as one
substrate  face        film plane  cells, film:substrate  area (Å²)  film's strains (%)
Pt         (1 1 1)     (0 0 1)                      1:16      106.9  +1.90 -0.86
BaF2       (1 1 0)     (0 0 1)                       1:4      107.5  +2.42 -0.81
substrates that match: 2 of 29
```

```
S7: P-1, a b c 7.389 15.218 17.132, angles 64.9 90.0 85.8, from DFT
substrate  face        film plane  cells, film:substrate  area (Å²)  film's strains (%)
Cu         (1 1 1)     (0 0 1)                      1:21      115.3  +2.33 +0.46
Pt         (1 1 1)     (0 0 1)                      1:17      113.6  +2.90 -1.55
substrates that match: 2 of 29
```

```
F3: P-1, a b c 7.322 7.390 16.515, angles 85.6 82.3 80.7, from DFT, at this ordering's positions with shared sites taken as one
substrate  face        film plane  cells, film:substrate  area (Å²)  film's strains (%)
Pt         (1 1 1)     (0 0 1)                       1:8       53.5  +1.15 -1.01
SrTiO3     (1 1 1)     (0 0 1)                       2:4      105.2  +0.34 -1.80
ZnO        (0 0 0 1)   (0 0 1)                      2:12      108.5  +1.88 -0.29
BaF2       (1 1 0)     (0 0 1)                       2:4      107.5  +2.22 -1.49
KTaO3      (1 1 1)     (0 0 1)                       2:4      109.9  +2.52 +0.34
substrates that match: 5 of 29
```

```
S36: P-1, a b c 7.394 10.118 13.266, angles 75.1 73.8 68.7, from DFT
substrates that match: 0 of 29
```

```
S37: P2/c, a b c 6.898 17.095 7.372, angles 90.0 90.8 90.0, from DFT
substrate  face        film plane  cells, film:substrate  area (Å²)  film's strains (%)
Pt         (1 1 1)     (0 1 0)                      2:15      100.2  +0.87 -2.27
substrates that match: 1 of 29
```

```
S191: P2/c, a b c 7.252 8.790 13.932, angles 90.0 100.1 90.0, from DFT
substrate  face        film plane  cells, film:substrate  area (Å²)  film's strains (%)
MgO        (1 1 0)     (0 1 0)                       1:8       99.2  +0.03 -0.34
InP        (1 1 0)     (0 1 0)                       1:4       98.0  -0.54 -0.92
Pt         (1 1 1)     (0 1 0)                      1:15      100.2  +1.48 -0.68
substrates that match: 3 of 29
```

```
S169: P1, a b c 7.323 15.240 17.253, angles 64.9 90.0 85.4, from DFT
substrates that match: 0 of 29
```

Those substrates' conventional cells, in Å, as relaxed in r²SCAN+rVV10:
```
Pt       Fm-3m     3.929 3.929 3.929
BaF2     Fm-3m     6.166 6.166 6.166
Cu       Fm-3m     3.561 3.561 3.561
SrTiO3   Pm-3m     3.897 3.897 3.897
ZnO      P6_3mc    3.231 3.231 5.201
KTaO3    Pm-3m     3.982 3.982 3.982
MgO      Fm-3m     4.187 4.187 4.187
InP      F-43m     5.887 5.887 5.887
```
